# Phonon polaritons: GdTlSnS4, polymorph S1

The nominal charges in GdTlSnS4 are Gd +3, Tl +1, Sn +4 and S -2.

The modes are from r²SCAN+rVV10 with a Hubbard U of 3.8 eV on Gd, and the response to a field from HSE06, in our DFT code. The log of the vibrations tells of the spins and the U.

Light and a polar vibration of the same frequency mix into a phonon polariton. Its wave vector is k = 2πν√ε(ν), where ε(ν) is ε∞ plus each mode's S/(ν₀² − ν²). The strengths S follow from the Born charges and the modes, and are printed in the log of the infrared spectrum.

With ε∞ of 7.218, 6.965 and 6.981 along x, y and z, and without damping, these give the following. A dash marks a negative permittivity, at which no wave travels.

| cm⁻¹ | ε xx | ε yy | ε zz | k/2π along x, y, z's fields (cm⁻¹) |
| --- | --- | --- | --- | --- |
| 5.4 | 17.18 | 16.59 | 21.70 | 22 22 25 |
| 10.4 | 17.28 | 16.75 | 22.43 | 43 43 49 |
| 15.4 | 17.47 | 17.10 | 30.61 | 64 64 85 |
| 20.4 | 17.78 | 17.94 | 20.55 | 86 86 92 |
| 25.4 | 18.27 | 22.17 | 22.37 | 109 120 120 |
| 30.4 | 19.78 | 11.39 | 24.10 | 135 103 149 |
| 35.4 | 9.76 | 14.38 | 26.77 | 111 134 183 |
| 40.4 | 18.22 | 15.46 | 42.64 | 172 159 264 |
| 45.4 | 14.27 | 16.36 | 40.01 | 171 184 287 |
| 50.4 | 18.90 | 20.18 | 119.64 | 219 226 551 |
| 55.4 | 18.63 | 14.69 | -12.89 | 239 212 – |
| 60.4 | 22.12 | 15.98 | -14.79 | 284 241 – |
| 65.4 | 19.89 | 16.72 | 4.56 | 292 267 140 |
| 70.4 | 13.70 | 17.59 | 11.26 | 261 295 236 |
| 75.4 | 38.11 | 20.12 | 10.98 | 465 338 250 |
| 80.4 | 13.98 | 16.36 | 18.19 | 301 325 343 |
| 85.4 | 63.71 | 25.69 | 56.79 | 682 433 644 |
| 90.4 | 22.86 | 19.47 | 28.77 | 432 399 485 |
| 95.4 | 70.62 | 21.53 | -0.57 | 802 443 – |
| 100.4 | -17.67 | 25.18 | 7.39 | – 504 273 |
| 105.4 | 1.82 | 35.86 | 11.37 | 142 631 355 |
| 110.4 | 9.80 | -205.77 | 157.13 | 346 – 1384 |
| 115.4 | 12.08 | 0.48 | 19.96 | 401 80 516 |
| 120.4 | 2.47 | 9.21 | 6.31 | 189 365 303 |
| 125.4 | 12.26 | 12.96 | 7.61 | 439 451 346 |
| 130.4 | 20.33 | 15.80 | 9.10 | 588 518 393 |
| 135.4 | 7.97 | 19.42 | 14.06 | 382 597 508 |
| 140.4 | 17.61 | 31.20 | 18.19 | 589 784 599 |
| 145.4 | -72.48 | -3.29 | 27.25 | – – 759 |
| 150.4 | 5.80 | 10.92 | -596.61 | 362 497 – |
| 155.4 | 10.93 | 14.53 | 3.61 | 514 592 295 |
| 160.4 | 3.97 | 16.88 | 18.32 | 320 659 687 |
| 165.4 | 13.33 | 19.00 | 119.53 | 604 721 1808 |
| 170.4 | 16.55 | 21.27 | -14.75 | 693 786 – |
| 175.4 | 27.11 | 24.00 | -1.69 | 913 859 – |
| 180.4 | 13.17 | 27.60 | 2.96 | 655 948 311 |
| 185.4 | 19.70 | 32.89 | 8.01 | 823 1063 525 |
| 190.4 | 26.83 | 42.05 | 6.24 | 986 1235 475 |
| 195.4 | 45.82 | 65.22 | 8.18 | 1323 1578 559 |
| 200.4 | -191.57 | -140.94 | 9.87 | – – 630 |
| 205.4 | -4.22 | 83.42 | 11.82 | – 1876 706 |
| 210.4 | 16.48 | -206.54 | 15.01 | 854 – 815 |
| 215.4 | 85.13 | -58.57 | 44.24 | 1987 – 1433 |
| 220.4 | -35.74 | -25.38 | 9.94 | – – 695 |
| 225.4 | -10.53 | -11.01 | 16.81 | – – 924 |
| 230.4 | -2.94 | 4.24 | 10.93 | – 475 762 |
| 235.4 | 1.47 | -101.98 | 31.34 | 286 – 1318 |
| 240.4 | 5.17 | -17.43 | 145.42 | 546 – 2899 |
| 245.4 | 9.79 | -9.49 | -35.62 | 768 – – |
| 250.4 | 23.18 | -5.48 | -10.50 | 1206 – – |
| 255.4 | 1.25 | -2.49 | -2.76 | 286 – – |
| 260.4 | -81.67 | 0.98 | 1.95 | – 258 364 |
| 265.4 | -9.61 | -56.72 | 7.62 | – – 733 |
| 270.4 | -1.96 | -1.44 | -43.32 | – – – |
| 275.4 | 1.40 | 1.69 | 3.39 | 325 358 507 |
| 280.4 | 4.13 | 4.69 | -53.56 | 570 607 – |
| 285.4 | 7.72 | 10.30 | -0.15 | 793 916 – |
| 290.4 | 18.16 | 50.98 | 4.77 | 1237 2073 635 |
| 295.4 | -30.39 | -18.40 | 6.63 | – – 761 |
| 300.4 | -3.20 | -6.95 | 15.93 | – – 1199 |
| 305.4 | -0.64 | -3.62 | -16.04 | – – – |
| 310.4 | 2.91 | -1.91 | 0.08 | 530 – 88 |
| 315.4 | 14.94 | -0.81 | 5.19 | 1219 – 718 |
| 320.4 | -3.83 | -0.03 | 35.17 | – – 1900 |
| 325.4 | 0.31 | 0.58 | -2.83 | 181 249 – |
| 330.4 | 0.30 | 1.08 | 2.28 | 181 343 499 |
| 335.4 | 2.20 | 1.49 | 11.32 | 497 410 1128 |
| 340.4 | 2.94 | 1.84 | -1.69 | 584 462 – |
| 345.4 | 3.62 | 2.15 | 1.78 | 657 507 460 |
| 350.4 | 4.51 | 2.42 | 3.43 | 744 545 649 |
| 355.4 | 8.74 | 2.66 | 5.26 | 1051 580 815 |
| 360.4 | 3.00 | 2.88 | 10.13 | 624 612 1147 |
| 365.4 | 4.69 | 3.08 | -18.01 | 791 641 – |
| 370.4 | 6.92 | 3.26 | -1.23 | 975 669 – |
| 375.4 | -59.41 | 3.42 | 0.99 | – 695 373 |
| 380.4 | 0.79 | 3.57 | 1.89 | 338 719 522 |
| 385.4 | 2.51 | 3.71 | 2.50 | 610 743 609 |
| 390.4 | 3.20 | 3.84 | 2.92 | 698 766 667 |
| 395.4 | 3.61 | 3.97 | 3.24 | 751 787 711 |
| 400.4 | 3.90 | 4.08 | 3.49 | 790 809 749 |
| 405.4 | 4.12 | 4.18 | 3.71 | 823 829 781 |
| 410.4 | 4.30 | 4.28 | 3.90 | 851 849 810 |
| 415.4 | 4.46 | 4.38 | 4.06 | 877 869 837 |
| 420.4 | 4.59 | 4.46 | 4.20 | 901 888 862 |
| 425.4 | 4.71 | 4.55 | 4.33 | 924 907 886 |
| 430.4 | 4.82 | 4.63 | 4.45 | 945 926 908 |
| 435.4 | 4.92 | 4.70 | 4.56 | 966 944 929 |
| 440.4 | 5.01 | 4.77 | 4.65 | 986 962 950 |
| 445.4 | 5.09 | 4.84 | 4.75 | 1005 979 970 |
| 450.4 | 5.17 | 4.90 | 4.83 | 1024 997 990 |
| 455.4 | 5.24 | 4.96 | 4.91 | 1043 1014 1009 |
| 460.4 | 5.31 | 5.02 | 4.98 | 1061 1031 1027 |
| 465.4 | 5.37 | 5.07 | 5.05 | 1078 1048 1046 |
| 470.4 | 5.43 | 5.12 | 5.11 | 1096 1065 1063 |

Where some of the whole tensor's principal values are negative and others positive the crystal is hyperbolic, and guides light on cones. These are the ranges over which the number of negative values stays the same, leaving out those narrower than 3 cm⁻¹:

| From (cm⁻¹) | To (cm⁻¹) | Signs |
| --- | --- | --- |
| 53 | 56 | one principal value negative |
| 59 | 63 | one principal value negative |
| 92 | 96 | one principal value negative |
| 97 | 104 | one principal value negative |
| 111 | 115 | one principal value negative |
| 150 | 154 | one principal value negative |
| 166 | 177 | one principal value negative |
| 202 | 206 | one principal value negative |
| 209 | 212 | one principal value negative |
| 212 | 216 | one principal value negative |
| 218 | 229 | two negative |
| 230 | 233 | one principal value negative |
| 235 | 242 | one principal value negative |
| 242 | 253 | two negative |
| 260 | 264 | one principal value negative |
| 265 | 270 | two negative |
| 280 | 286 | one principal value negative |
| 294 | 301 | two negative |
| 306 | 310 | two negative |
| 310 | 317 | one principal value negative |
| 317 | 321 | two negative |
| 321 | 325 | two negative |
| 337 | 342 | one principal value negative |
| 364 | 373 | one principal value negative |
| 375 | 379 | one principal value negative |

A flat face binds a surface polariton near where ε rises through −1, and a small sphere resonates where it rises through −2. Taking each axis as if it were isotropic, and leaving out crossings that lie within 1 cm⁻¹ of a mode with strength along that axis:

| Axis | ε = −1 (cm⁻¹) | ε = −2 (cm⁻¹) |
| --- | --- | --- |
| x | 78, 104, 134, 148, 206, 232, 255, 272, 305, 323, 358, 379 | 78, 104, 134, 148, 206, 231, 255, 270, 301, 304, 322, 378 |
| y | 115, 146, 202, 229, 258, 271, 314 | 115, 146, 202, 229, 256, 270, 310 |
| z | 56, 63, 88, 95, 120, 154, 176, 218, 257, 273, 285, 310, 327, 341, 371 | 56, 62, 88, 95, 120, 154, 175, 218, 256, 273, 284, 309, 326, 340, 370 |

With a break of under 0.5 cm⁻¹ taken as none, the widest band in which ε is under −1 is 217.0–232.4 cm⁻¹ along x, 234.7–257.9 cm⁻¹ along y and 241.6–257.1 cm⁻¹ along z. Such a band can end within 1 cm⁻¹ of a mode, and so at a crossing that the table leaves out.

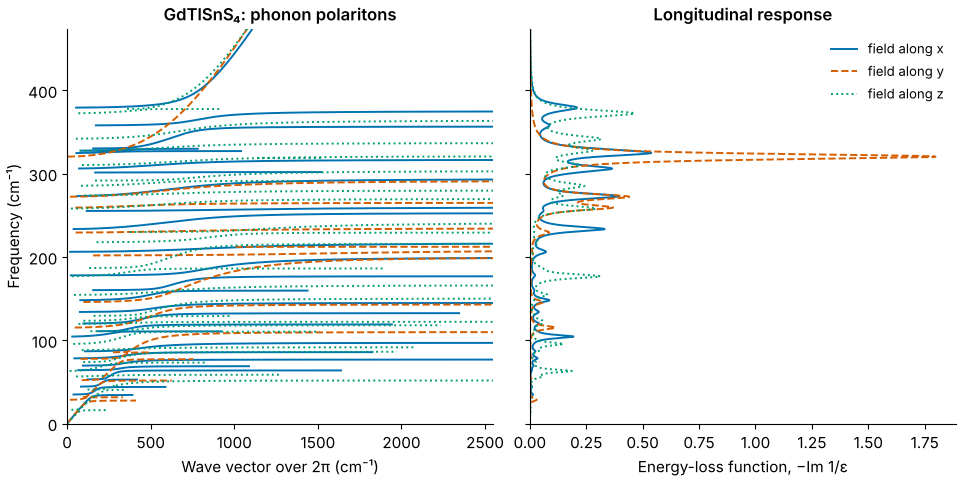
Left: the dispersion of light in polymorph S1 of GdTlSnS4, without damping, for a field along each Cartesian axis. No wave travels where a curve is missing. Right: the energy-loss function with the assumed widths, which peaks at the longitudinal frequencies.

The widest ranges over which it is hyperbolic without a break, on a grid with steps of 0.08 cm⁻¹, are 306–328, 235–253 and 218–233 cm⁻¹.
